# The melt: density, structure, diffusion and viscosity: Ti2Si3Se9O, polymorph F1

The nominal charges in Ti2Si3Se9O are Ti +4, Si +4, Se -2 and O -2.

Classical molecular dynamics of the melt in a learned interatomic potential, with diffusion from mean squared displacements and viscosity from the Green–Kubo relation. A melt has no memory of a polymorph, so this holds for the composition. The box holds 240 atoms for 82 ps, so the melt cannot part into two liquids or lose a gas as a real one might, and diffusion in so small a box is somewhat too slow. The nuclei are classical, and the potential has no explicit electrons.

A box of 240 atoms was melted at 2480 K and drawn out into a cube. Copies were run at 1.05, 1.2 and 1.35 times 1650 K, from which a slab of polymorph F1 showed signs of melting beside its melt in the runs on the crystal. The melting point may lie well below that. Each settled for 12 ps and was measured for 20 ps at zero pressure, and then ran for 50 ps at its mean volume with a weak thermostat. The time step was 2 fs.

A run is left out if it swelled to over 2.5 times the volume of the crystal at rest, as when something boils off, or if its volume drifted steadily by over 6% from the first three tenths of the measured stretch to the last three. So is any run hotter than one that swelled.

| T (K) | Volume over the crystal's | Drift (%) | Kept |
| --- | --- | --- | --- |
| 1730 | 1.30 ± 0.02 | 0.3 | yes |
| 1980 | 1.37 ± 0.03 | 2.9 | yes |
| 2230 | 1.41 ± 0.04 | 5.6 | yes |

At 2230 K the volume still changed by over 3%, so the values there are rough.

## Density and heat capacity

The enthalpy is measured from the crystal at rest, whose volume is 23.24 Å³ per atom. Errors are from five blocks, and are doubled, since a melt's blocks are correlated. The density is 1.66054 × 60.448/V, where 60.448 is the mean atomic mass.

| T set (K) | T found (K) | Enthalpy (meV/atom) | V (Å³/atom) | Density (g/cm³) |
| --- | --- | --- | --- | --- |
| 1730 | 1714 | 671.5 ± 12.8 | 30.15 ± 0.57 | 3.329 ± 0.063 |
| 1980 | 1954 | 801.8 ± 13.6 | 31.93 ± 0.62 | 3.144 ± 0.061 |
| 2230 | 2266 | 931.8 ± 12.4 | 32.79 ± 0.88 | 3.061 ± 0.082 |

A melt that is still settling, or boiling, shows a drift. These are successive tenths of each measured stretch, as the enthalpy and V.

| Tenth | 1730 K | 1980 K | 2230 K |
| --- | --- | --- | --- |
| 1 | 703.5, 30.45 | 775.9, 30.49 | 956.2, 33.62 |
| 2 | 663.0, 31.00 | 792.6, 31.57 | 923.2, 31.17 |
| 3 | 653.7, 29.78 | 808.7, 32.02 | 947.2, 31.06 |
| 4 | 642.2, 29.91 | 775.9, 32.60 | 916.2, 31.79 |
| 5 | 651.2, 30.27 | 784.1, 31.30 | 922.3, 31.87 |
| 6 | 690.2, 29.40 | 820.3, 31.60 | 912.6, 33.42 |
| 7 | 675.3, 29.24 | 818.1, 32.94 | 916.8, 33.70 |
| 8 | 670.7, 29.66 | 830.6, 32.60 | 922.5, 33.50 |
| 9 | 674.4, 30.31 | 807.3, 31.93 | 959.0, 34.44 |
| 10 | 690.3, 31.53 | 804.9, 32.25 | 942.3, 33.30 |

A straight line's slope is Σ (T − T̄) y / Σ (T − T̄)², with the temperatures found, and its error is from the points' errors or their scatter, whichever is larger. With y = ln V the expansion is 22.74/153216 = 148 ± 60 × 10⁻⁶/K, and with y the enthalpy the heat capacity is 71860/153216 = 0.4690 meV/K per atom, or 5.44 ± 0.41 k.

## Structure

g(r) is the density of one element's atoms at a distance r from another's, over their mean density. It was gathered in steps of 0.05 Å, and is printed in steps of 0.1 Å from the first that isn't empty.

At 1730 K:

| r (Å) | O–O | O–Si | O–Ti | O–Se | Si–Si | Si–Ti | Si–Se | Ti–Ti | Ti–Se | Se–Se |
| --- | --- | --- | --- | --- | --- | --- | --- | --- | --- | --- |
| 1.45 | 0 | 1.42 | 0 | 0 | 0 | 0 | 0 | 0 | 0 | 0 |
| 1.55 | 0 | 22.39 | 0.07 | 0 | 0 | 0 | 0 | 0 | 0 | 0 |
| 1.65 | 0 | 36.66 | 0.45 | 0 | 0 | 0 | 0 | 0 | 0 | 0 |
| 1.75 | 0 | 16.01 | 1.91 | 0 | 0 | 0 | 0 | 0 | 0 | 0 |
| 1.85 | 0 | 2.93 | 3.01 | 0 | 0 | 0 | 0 | 0 | 0 | 0 |
| 1.95 | 0 | 0.37 | 2.96 | 0 | 0 | 0 | 0.09 | 0 | 0 | 0 |
| 2.05 | 0 | 0.09 | 1.36 | 0 | 0.01 | 0 | 0.96 | 0 | 0.06 | 0 |
| 2.15 | 0.08 | 0.01 | 0.80 | 0 | 0.27 | 0.01 | 3.99 | 0 | 0.46 | 0.03 |
| 2.25 | 0.77 | 0.02 | 0.57 | 0 | 1.13 | 0 | 6.60 | 0 | 2.25 | 0.17 |
| 2.35 | 2.74 | 0.01 | 0.36 | 0.01 | 1.57 | 0.02 | 5.63 | 0 | 4.47 | 0.24 |
| 2.45 | 5.58 | 0.01 | 0.37 | 0 | 1.31 | 0.08 | 3.15 | 0.03 | 5.72 | 0.25 |
| 2.55 | 10.76 | 0.06 | 0.19 | 0.06 | 0.90 | 0.14 | 1.45 | 0.10 | 5.31 | 0.15 |
| 2.65 | 12.01 | 0.09 | 0.05 | 0.18 | 0.76 | 0.37 | 0.60 | 0.19 | 4.17 | 0.12 |
| 2.75 | 9.05 | 0.29 | 0.14 | 0.51 | 0.90 | 0.53 | 0.27 | 0.36 | 2.83 | 0.14 |
| 2.85 | 6.67 | 0.40 | 0.09 | 1.01 | 1.24 | 0.81 | 0.20 | 0.80 | 1.96 | 0.26 |
| 2.95 | 3.65 | 0.63 | 0.16 | 1.62 | 1.91 | 1.06 | 0.14 | 1.28 | 1.26 | 0.37 |
| 3.05 | 2.25 | 0.97 | 0.11 | 2.39 | 2.56 | 1.32 | 0.14 | 1.78 | 0.82 | 0.58 |
| 3.15 | 1.74 | 1.14 | 0.10 | 2.94 | 2.54 | 1.47 | 0.21 | 1.87 | 0.59 | 0.89 |
| 3.25 | 1.60 | 1.66 | 0.20 | 3.06 | 2.10 | 1.48 | 0.26 | 2.47 | 0.44 | 1.15 |
| 3.35 | 1.18 | 1.76 | 0.23 | 2.54 | 1.67 | 1.33 | 0.36 | 2.40 | 0.38 | 1.57 |
| 3.45 | 1.54 | 1.86 | 0.19 | 1.97 | 1.35 | 1.31 | 0.40 | 2.40 | 0.34 | 1.79 |
| 3.55 | 1.11 | 1.98 | 0.26 | 1.56 | 1.24 | 1.19 | 0.52 | 2.09 | 0.32 | 2.05 |
| 3.65 | 1.60 | 1.81 | 0.36 | 1.05 | 1.19 | 1.10 | 0.63 | 2.02 | 0.34 | 2.13 |
| 3.75 | 1.56 | 1.96 | 0.51 | 0.79 | 1.19 | 1.11 | 0.69 | 1.51 | 0.38 | 2.06 |
| 3.85 | 1.43 | 2.02 | 0.42 | 0.68 | 0.94 | 1.01 | 0.73 | 1.41 | 0.42 | 1.97 |
| 3.95 | 1.20 | 1.81 | 0.56 | 0.58 | 0.71 | 0.84 | 0.84 | 1.29 | 0.48 | 1.77 |
| 4.05 | 1.64 | 1.83 | 0.56 | 0.59 | 0.59 | 0.87 | 0.87 | 1.25 | 0.53 | 1.58 |
| 4.15 | 2.24 | 1.78 | 0.66 | 0.58 | 0.61 | 0.86 | 0.91 | 1.19 | 0.59 | 1.33 |
| 4.25 | 1.69 | 1.76 | 0.76 | 0.61 | 0.61 | 0.83 | 0.95 | 1.03 | 0.68 | 1.14 |
| 4.35 | 1.77 | 1.36 | 0.84 | 0.63 | 0.61 | 0.74 | 1.06 | 1.07 | 0.76 | 0.98 |
| 4.45 | 2.06 | 1.19 | 0.88 | 0.61 | 0.71 | 0.72 | 1.06 | 0.98 | 0.82 | 0.87 |
| 4.55 | 2.10 | 1.11 | 0.85 | 0.64 | 0.76 | 0.63 | 1.03 | 1.02 | 0.91 | 0.80 |
| 4.65 | 1.88 | 1.01 | 0.89 | 0.63 | 0.73 | 0.51 | 1.10 | 1.09 | 1.01 | 0.78 |
| 4.75 | 1.83 | 0.97 | 0.75 | 0.70 | 0.80 | 0.56 | 1.08 | 1.01 | 1.09 | 0.75 |
| 4.85 | 1.68 | 0.99 | 0.92 | 0.69 | 0.81 | 0.52 | 1.10 | 0.93 | 1.11 | 0.75 |
| 4.95 | 1.56 | 0.91 | 0.86 | 0.77 | 0.87 | 0.52 | 1.11 | 0.94 | 1.13 | 0.76 |
| 5.05 | 1.45 | 0.84 | 0.86 | 0.82 | 0.80 | 0.52 | 1.10 | 0.81 | 1.17 | 0.75 |
| 5.15 | 1.59 | 0.84 | 0.80 | 0.85 | 0.82 | 0.53 | 1.13 | 0.76 | 1.18 | 0.79 |
| 5.25 | 1.41 | 0.85 | 0.89 | 0.89 | 0.80 | 0.58 | 1.16 | 0.78 | 1.25 | 0.76 |
| 5.35 | 1.18 | 0.76 | 0.71 | 0.92 | 0.83 | 0.67 | 1.15 | 0.65 | 1.26 | 0.79 |
| 5.45 | 1.33 | 0.71 | 0.80 | 0.93 | 0.88 | 0.68 | 1.13 | 0.68 | 1.20 | 0.78 |
| 5.55 | 1.19 | 0.83 | 0.77 | 0.99 | 0.93 | 0.74 | 1.11 | 0.69 | 1.20 | 0.80 |
| 5.65 | 1.36 | 0.80 | 0.70 | 1.02 | 0.96 | 0.81 | 1.05 | 0.68 | 1.23 | 0.85 |
| 5.75 | 1.25 | 0.88 | 0.69 | 1.00 | 0.99 | 0.87 | 1.05 | 0.70 | 1.18 | 0.87 |
| 5.85 | 0.99 | 0.93 | 0.75 | 1.04 | 1.03 | 0.91 | 0.97 | 0.78 | 1.14 | 0.89 |
| 5.95 | 1.24 | 0.92 | 0.65 | 1.05 | 1.03 | 0.99 | 0.92 | 0.78 | 1.09 | 0.92 |

At 1980 K:

| r (Å) | O–O | O–Si | O–Ti | O–Se | Si–Si | Si–Ti | Si–Se | Ti–Ti | Ti–Se | Se–Se |
| --- | --- | --- | --- | --- | --- | --- | --- | --- | --- | --- |
| 1.45 | 0 | 1.80 | 0 | 0 | 0 | 0 | 0 | 0 | 0 | 0 |
| 1.55 | 0 | 19.59 | 0.12 | 0 | 0 | 0 | 0 | 0 | 0 | 0 |
| 1.65 | 0 | 30.93 | 1.21 | 0 | 0 | 0 | 0 | 0 | 0 | 0 |
| 1.75 | 0 | 15.67 | 5.08 | 0.01 | 0 | 0 | 0 | 0 | 0 | 0 |
| 1.85 | 0 | 4.16 | 7.14 | 0.01 | 0 | 0 | 0 | 0 | 0 | 0 |
| 1.95 | 0 | 0.79 | 5.24 | 0.02 | 0.01 | 0 | 0.10 | 0 | 0 | 0 |
| 2.05 | 0 | 0.25 | 3.31 | 0 | 0.02 | 0 | 1.20 | 0 | 0.08 | 0.01 |
| 2.15 | 0.33 | 0.14 | 1.65 | 0 | 0.30 | 0 | 3.86 | 0 | 0.68 | 0.06 |
| 2.25 | 0.98 | 0.10 | 1.11 | 0 | 0.65 | 0.02 | 6.10 | 0 | 2.43 | 0.24 |
| 2.35 | 2.55 | 0.06 | 0.72 | 0.01 | 0.86 | 0.15 | 5.26 | 0 | 4.63 | 0.38 |
| 2.45 | 5.58 | 0.10 | 0.41 | 0.04 | 0.97 | 0.24 | 3.31 | 0.02 | 5.27 | 0.31 |
| 2.55 | 7.87 | 0.07 | 0.31 | 0.09 | 0.85 | 0.39 | 1.81 | 0.07 | 4.95 | 0.22 |
| 2.65 | 9.99 | 0.13 | 0.23 | 0.23 | 0.94 | 0.51 | 0.88 | 0.24 | 4.00 | 0.19 |
| 2.75 | 7.77 | 0.20 | 0.12 | 0.56 | 1.07 | 0.83 | 0.53 | 0.63 | 2.76 | 0.20 |
| 2.85 | 5.93 | 0.23 | 0.15 | 1.22 | 1.37 | 0.95 | 0.33 | 0.81 | 1.87 | 0.28 |
| 2.95 | 3.96 | 0.39 | 0.08 | 1.84 | 1.72 | 1.25 | 0.30 | 1.05 | 1.19 | 0.43 |
| 3.05 | 1.76 | 0.71 | 0.17 | 2.49 | 2.33 | 1.35 | 0.31 | 1.65 | 0.91 | 0.60 |
| 3.15 | 1.00 | 0.85 | 0.19 | 2.73 | 2.22 | 1.41 | 0.31 | 2.07 | 0.63 | 0.85 |
| 3.25 | 0.91 | 1.07 | 0.27 | 2.77 | 1.86 | 1.53 | 0.36 | 1.95 | 0.50 | 1.12 |
| 3.35 | 0.85 | 0.96 | 0.34 | 2.61 | 1.36 | 1.54 | 0.42 | 2.12 | 0.43 | 1.42 |
| 3.45 | 1.00 | 1.22 | 0.38 | 2.16 | 1.17 | 1.47 | 0.48 | 1.69 | 0.42 | 1.65 |
| 3.55 | 0.51 | 1.16 | 0.41 | 1.70 | 0.98 | 1.27 | 0.59 | 1.83 | 0.35 | 1.85 |
| 3.65 | 0.97 | 1.25 | 0.72 | 1.38 | 1.11 | 1.23 | 0.64 | 1.58 | 0.40 | 1.94 |
| 3.75 | 0.52 | 1.31 | 0.61 | 1.11 | 1.01 | 1.05 | 0.71 | 1.62 | 0.41 | 1.93 |
| 3.85 | 0.77 | 1.52 | 0.90 | 0.86 | 1.00 | 0.98 | 0.74 | 1.39 | 0.47 | 1.82 |
| 3.95 | 0.86 | 1.25 | 0.88 | 0.77 | 0.86 | 0.97 | 0.83 | 1.26 | 0.53 | 1.75 |
| 4.05 | 0.81 | 1.44 | 0.85 | 0.68 | 0.79 | 1.00 | 0.90 | 1.23 | 0.56 | 1.53 |
| 4.15 | 0.86 | 1.35 | 1.14 | 0.70 | 0.68 | 0.89 | 0.93 | 1.22 | 0.63 | 1.32 |
| 4.25 | 0.93 | 1.37 | 1.05 | 0.65 | 0.66 | 0.86 | 0.94 | 1.05 | 0.71 | 1.21 |
| 4.35 | 1.23 | 1.29 | 1.14 | 0.65 | 0.61 | 0.78 | 0.96 | 0.82 | 0.77 | 1.05 |
| 4.45 | 1.33 | 1.12 | 1.22 | 0.69 | 0.60 | 0.80 | 1.04 | 1.04 | 0.86 | 0.94 |
| 4.55 | 1.55 | 1.14 | 1.12 | 0.66 | 0.62 | 0.70 | 1.00 | 1.00 | 0.93 | 0.87 |
| 4.65 | 0.88 | 1.03 | 1.07 | 0.62 | 0.65 | 0.65 | 1.05 | 1.06 | 0.98 | 0.82 |
| 4.75 | 1.25 | 0.97 | 0.95 | 0.76 | 0.74 | 0.68 | 1.07 | 0.87 | 1.01 | 0.81 |
| 4.85 | 1.59 | 1.05 | 1.09 | 0.73 | 0.73 | 0.61 | 1.08 | 0.91 | 1.04 | 0.80 |
| 4.95 | 1.57 | 1.06 | 0.99 | 0.75 | 0.74 | 0.69 | 1.09 | 0.81 | 1.11 | 0.79 |
| 5.05 | 1.33 | 1.02 | 0.93 | 0.81 | 0.82 | 0.57 | 1.12 | 0.85 | 1.14 | 0.81 |
| 5.15 | 1.35 | 1.03 | 1.09 | 0.79 | 0.84 | 0.63 | 1.13 | 0.77 | 1.13 | 0.80 |
| 5.25 | 1.20 | 1.03 | 0.95 | 0.82 | 0.84 | 0.64 | 1.13 | 0.73 | 1.11 | 0.78 |
| 5.35 | 1.16 | 0.92 | 0.91 | 0.87 | 0.88 | 0.68 | 1.11 | 0.70 | 1.18 | 0.80 |
| 5.45 | 1.08 | 0.86 | 0.92 | 0.90 | 0.97 | 0.80 | 1.09 | 0.67 | 1.16 | 0.81 |
| 5.55 | 1.40 | 0.89 | 0.90 | 0.97 | 1.04 | 0.74 | 1.08 | 0.70 | 1.14 | 0.85 |
| 5.65 | 1.25 | 0.89 | 0.87 | 1.00 | 1.01 | 0.85 | 1.04 | 0.72 | 1.13 | 0.84 |
| 5.75 | 1.30 | 0.88 | 0.85 | 1.03 | 1.05 | 0.86 | 1.04 | 0.78 | 1.13 | 0.88 |
| 5.85 | 1.17 | 0.88 | 0.80 | 1.06 | 1.06 | 0.88 | 0.98 | 0.79 | 1.13 | 0.89 |
| 5.95 | 1.38 | 0.87 | 0.72 | 1.07 | 1.10 | 0.99 | 0.94 | 0.78 | 1.08 | 0.91 |

At 2230 K:

| r (Å) | O–O | O–Si | O–Ti | O–Se | Si–Si | Si–Ti | Si–Se | Ti–Ti | Ti–Se | Se–Se |
| --- | --- | --- | --- | --- | --- | --- | --- | --- | --- | --- |
| 1.45 | 0 | 2.51 | 0.09 | 0 | 0 | 0 | 0 | 0 | 0 | 0 |
| 1.55 | 0 | 21.99 | 0.16 | 0 | 0 | 0 | 0 | 0 | 0 | 0 |
| 1.65 | 0 | 32.28 | 0.96 | 0 | 0 | 0 | 0 | 0 | 0 | 0 |
| 1.75 | 0 | 17.45 | 2.91 | 0 | 0 | 0 | 0 | 0 | 0 | 0 |
| 1.85 | 0 | 5.81 | 4.54 | 0 | 0 | 0 | 0 | 0 | 0 | 0 |
| 1.95 | 0 | 1.48 | 3.31 | 0.01 | 0 | 0 | 0.22 | 0 | 0 | 0 |
| 2.05 | 0 | 0.41 | 1.92 | 0 | 0.08 | 0.01 | 1.37 | 0 | 0.12 | 0.01 |
| 2.15 | 0.33 | 0.21 | 0.72 | 0 | 0.18 | 0.01 | 3.54 | 0 | 0.79 | 0.12 |
| 2.25 | 1.92 | 0.14 | 0.66 | 0.01 | 0.63 | 0.07 | 4.87 | 0 | 2.60 | 0.34 |
| 2.35 | 4.80 | 0.13 | 0.29 | 0.01 | 1.02 | 0.24 | 4.23 | 0 | 4.48 | 0.45 |
| 2.45 | 10.92 | 0.10 | 0.28 | 0.05 | 0.90 | 0.39 | 2.99 | 0.08 | 5.40 | 0.43 |
| 2.55 | 13.74 | 0.08 | 0.24 | 0.15 | 1.00 | 0.68 | 1.89 | 0.16 | 5.00 | 0.32 |
| 2.65 | 15.04 | 0.22 | 0.08 | 0.30 | 1.09 | 0.78 | 1.09 | 0.40 | 3.91 | 0.30 |
| 2.75 | 12.99 | 0.23 | 0.22 | 0.62 | 1.18 | 0.99 | 0.75 | 0.50 | 2.91 | 0.32 |
| 2.85 | 10.58 | 0.36 | 0.13 | 1.09 | 1.50 | 1.15 | 0.57 | 0.78 | 1.97 | 0.39 |
| 2.95 | 5.78 | 0.48 | 0.09 | 1.69 | 1.82 | 1.17 | 0.48 | 1.09 | 1.37 | 0.49 |
| 3.05 | 3.20 | 0.57 | 0.19 | 2.17 | 2.05 | 1.29 | 0.43 | 1.61 | 1.02 | 0.69 |
| 3.15 | 1.89 | 0.99 | 0.23 | 2.30 | 2.02 | 1.39 | 0.41 | 1.69 | 0.70 | 0.92 |
| 3.25 | 1.23 | 1.08 | 0.28 | 2.47 | 1.66 | 1.39 | 0.48 | 1.84 | 0.58 | 1.13 |
| 3.35 | 0.94 | 1.06 | 0.22 | 2.33 | 1.34 | 1.31 | 0.53 | 1.85 | 0.50 | 1.36 |
| 3.45 | 0.69 | 1.24 | 0.30 | 1.95 | 0.97 | 1.23 | 0.57 | 2.05 | 0.47 | 1.58 |
| 3.55 | 0.41 | 1.29 | 0.45 | 1.56 | 0.98 | 1.19 | 0.67 | 2.10 | 0.43 | 1.69 |
| 3.65 | 0.59 | 1.50 | 0.49 | 1.33 | 0.95 | 1.08 | 0.71 | 1.62 | 0.42 | 1.77 |
| 3.75 | 0.59 | 1.42 | 0.54 | 1.03 | 0.97 | 1.01 | 0.75 | 1.58 | 0.48 | 1.77 |
| 3.85 | 0.63 | 1.54 | 0.67 | 0.88 | 0.88 | 0.96 | 0.78 | 1.23 | 0.50 | 1.70 |
| 3.95 | 0.83 | 1.60 | 0.75 | 0.72 | 0.88 | 0.90 | 0.84 | 1.30 | 0.56 | 1.61 |
| 4.05 | 0.45 | 1.72 | 0.91 | 0.68 | 0.81 | 0.94 | 0.88 | 1.12 | 0.63 | 1.47 |
| 4.15 | 0.75 | 1.89 | 0.82 | 0.67 | 0.79 | 0.97 | 0.93 | 1.04 | 0.67 | 1.33 |
| 4.25 | 0.80 | 1.66 | 0.75 | 0.66 | 0.67 | 0.87 | 0.94 | 0.94 | 0.74 | 1.16 |
| 4.35 | 0.82 | 1.51 | 0.89 | 0.62 | 0.69 | 0.88 | 0.96 | 0.98 | 0.80 | 1.07 |
| 4.45 | 1.19 | 1.31 | 0.90 | 0.67 | 0.67 | 0.79 | 0.96 | 1.11 | 0.85 | 1.02 |
| 4.55 | 1.13 | 1.04 | 0.89 | 0.66 | 0.70 | 0.74 | 1.01 | 0.99 | 0.88 | 0.94 |
| 4.65 | 1.54 | 1.12 | 0.93 | 0.66 | 0.80 | 0.72 | 0.98 | 1.00 | 0.97 | 0.90 |
| 4.75 | 1.65 | 1.02 | 0.84 | 0.78 | 0.73 | 0.72 | 1.04 | 0.91 | 0.98 | 0.87 |
| 4.85 | 1.80 | 0.87 | 0.83 | 0.75 | 0.84 | 0.71 | 1.04 | 0.90 | 1.05 | 0.89 |
| 4.95 | 1.61 | 0.92 | 0.88 | 0.80 | 0.91 | 0.67 | 1.08 | 0.89 | 1.05 | 0.87 |
| 5.05 | 1.64 | 0.94 | 0.87 | 0.89 | 0.78 | 0.74 | 1.08 | 1.03 | 1.06 | 0.85 |
| 5.15 | 1.60 | 0.87 | 0.85 | 0.87 | 0.92 | 0.69 | 1.10 | 0.84 | 1.13 | 0.82 |
| 5.25 | 1.68 | 0.85 | 0.79 | 0.93 | 0.90 | 0.74 | 1.09 | 0.90 | 1.18 | 0.87 |
| 5.35 | 1.22 | 0.84 | 0.85 | 0.94 | 0.92 | 0.78 | 1.10 | 0.79 | 1.19 | 0.87 |
| 5.45 | 1.29 | 0.93 | 0.82 | 0.95 | 0.98 | 0.81 | 1.06 | 0.66 | 1.16 | 0.85 |
| 5.55 | 1.17 | 0.86 | 0.85 | 1.04 | 1.03 | 0.85 | 1.03 | 0.73 | 1.15 | 0.86 |
| 5.65 | 0.99 | 0.87 | 0.78 | 1.05 | 1.05 | 0.87 | 1.07 | 0.74 | 1.16 | 0.88 |
| 5.75 | 1.04 | 0.94 | 0.83 | 1.02 | 1.07 | 0.87 | 1.05 | 0.78 | 1.16 | 0.90 |
| 5.85 | 0.95 | 0.90 | 0.74 | 1.05 | 1.08 | 0.91 | 1.00 | 0.79 | 1.11 | 0.91 |
| 5.95 | 0.93 | 0.90 | 0.74 | 1.04 | 1.06 | 0.94 | 0.98 | 0.80 | 1.11 | 0.93 |

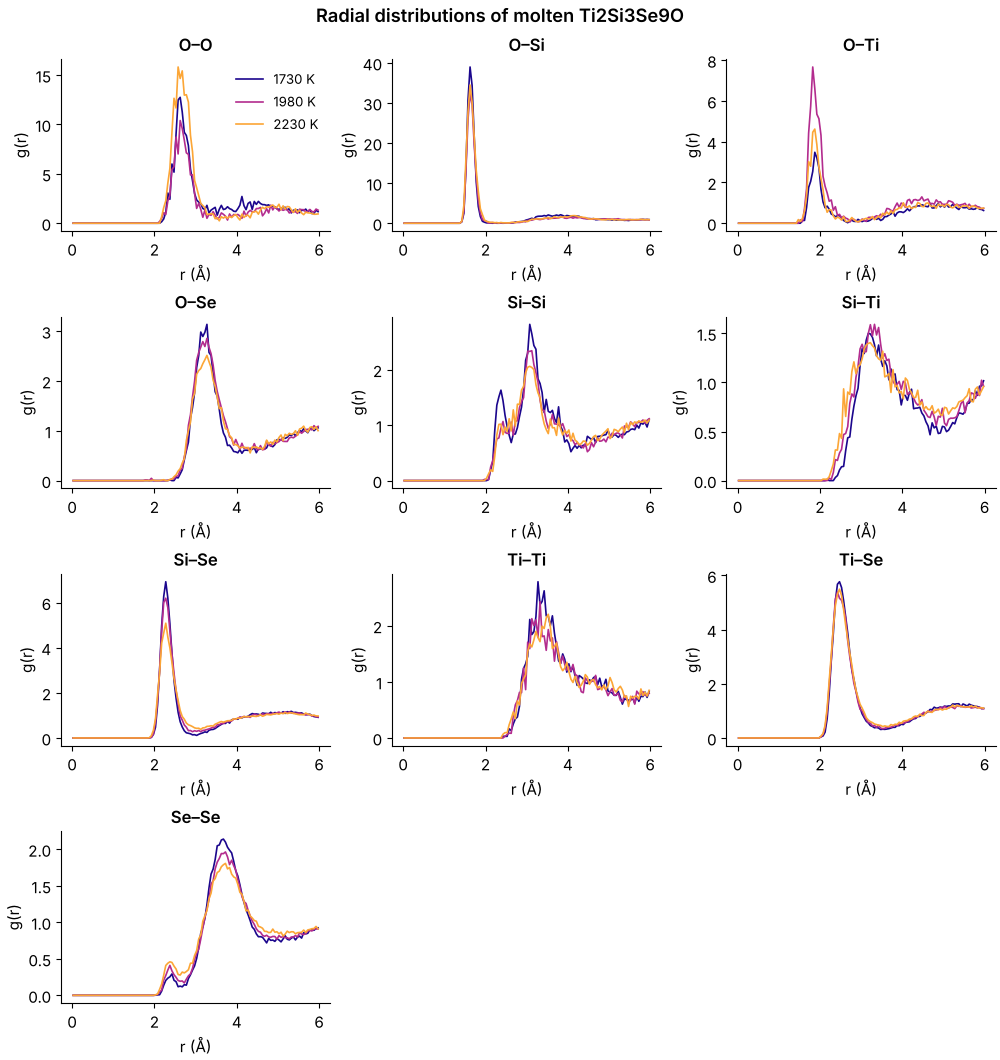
The radial distribution of each pair of elements in molten Ti2Si3Se9O, at 1730, 1980 and 2230 K.

The number of neighbours is the integral of 4πr²ρ g(r) out to the minimum after the first peak, on the finer steps. A peak under 0.8 doesn't count, and a pair is left out unless g(r), smoothed, then falls to under 1 and under 0.6 of the peak within the range gathered.

| T (K) | Pair | Peak (Å) | Height | Minimum (Å) | Of the second round the first | Of the first round the second |
| --- | --- | --- | --- | --- | --- | --- |
| 1980 | O–O | 2.62 | 10.4 | 3.80 | 1.05 | 1.05 |
| 2230 | O–O | 2.58 | 15.8 | 3.60 | 1.58 | 1.58 |
| 1730 | O–Si | 1.62 | 39.0 | 2.40 | 1.81 | 0.60 |
| 1980 | O–Si | 1.62 | 32.4 | 2.35 | 1.59 | 0.53 |
| 2230 | O–Si | 1.62 | 34.5 | 2.55 | 1.76 | 0.59 |
| 1730 | O–Ti | 1.88 | 3.5 | 2.70 | 0.26 | 0.13 |
| 1980 | O–Ti | 1.83 | 7.7 | 2.95 | 0.54 | 0.27 |
| 2230 | O–Ti | 1.88 | 4.6 | 2.95 | 0.32 | 0.16 |
| 1730 | O–Se | 3.28 | 3.1 | 4.05 | 5.80 | 0.64 |
| 1980 | O–Se | 3.28 | 2.9 | 4.30 | 6.67 | 0.74 |
| 2230 | O–Se | 3.28 | 2.5 | 4.35 | 6.12 | 0.68 |
| 1730 | Si–Si | 2.38 | 1.6 | 2.65 | 0.26 | 0.26 |
| 1980 | Si–Si | 3.12 | 2.3 | 4.50 | 2.23 | 2.23 |
| 2230 | Si–Si | 3.08 | 2.1 | 4.50 | 2.15 | 2.15 |
| 1730 | Si–Ti | 3.18 | 1.5 | 4.90 | 1.62 | 2.43 |
| 1980 | Si–Ti | 3.33 | 1.6 | 5.10 | 1.87 | 2.80 |
| 2230 | Si–Ti | 3.23 | 1.4 | 4.95 | 1.71 | 2.57 |
| 1730 | Si–Se | 2.27 | 6.9 | 3.00 | 3.12 | 1.04 |
| 1980 | Si–Se | 2.27 | 6.2 | 3.05 | 3.11 | 1.04 |
| 2230 | Si–Se | 2.27 | 5.1 | 3.15 | 2.97 | 0.99 |
| 1730 | Ti–Ti | 3.28 | 2.8 | 5.40 | 3.04 | 3.04 |
| 1980 | Ti–Ti | 3.33 | 2.4 | 5.55 | 2.85 | 2.85 |
| 2230 | Ti–Ti | 3.53 | 2.2 | 5.50 | 2.78 | 2.78 |
| 1730 | Ti–Se | 2.48 | 5.8 | 3.60 | 5.39 | 1.20 |
| 1980 | Ti–Se | 2.43 | 5.4 | 3.60 | 5.05 | 1.12 |
| 2230 | Ti–Se | 2.48 | 5.5 | 3.60 | 5.14 | 1.14 |
| 1730 | Se–Se | 3.68 | 2.1 | 4.75 | 9.10 | 9.10 |
| 1980 | Se–Se | 3.73 | 2.0 | 5.30 | 11.13 | 11.13 |
| 2230 | Se–Se | 3.73 | 1.8 | 5.15 | 10.23 | 10.23 |

The same integral, out to about a covalent bond's length, shows bonds between elements that were given negative nominal charges, which those charges don't allow for. The crystal's are counted for as many atoms. All runs began from one melt, so any beyond the crystal's may have formed while that was made.

| T (K) | Pair | Within (Å) | Bonds in the box |
| --- | --- | --- | --- |
| crystal at rest | Se–Se | 2.75 | 0.0 |
| 1730 | Se–Se | 2.75 | 11.3 |
| 1980 | Se–Se | 2.75 | 15.2 |
| 2230 | Se–Se | 2.75 | 21.0 |

## Diffusion

The mean squared displacement of O, in Å²:

| Time (ps) | 1730 K | 1980 K | 2230 K |
| --- | --- | --- | --- |
| 0.1 | 0.36 | 0.48 | 0.58 |
| 0.2 | 0.62 | 0.85 | 1.04 |
| 0.3 | 0.76 | 1.12 | 1.47 |
| 0.4 | 0.88 | 1.39 | 1.88 |
| 0.7 | 1.14 | 2.04 | 3.05 |
| 1.2 | 1.39 | 2.98 | 4.85 |
| 1.9 | 1.67 | 4.11 | 7.22 |
| 3.1 | 2.19 | 5.94 | 11.10 |
| 5.0 | 2.82 | 8.92 | 16.98 |
| 7.5 | 3.82 | 12.89 | 25.32 |
| 10.0 | 4.51 | 15.76 | 32.68 |
| 12.5 | 5.63 | 18.95 | 39.93 |
| 15.0 | 6.15 | 23.45 | 47.83 |
| 17.5 | 6.92 | 25.91 | 55.15 |
| 20.0 | 7.82 | 27.83 | 66.63 |

The mean squared displacement of Si, in Å²:

| Time (ps) | 1730 K | 1980 K | 2230 K |
| --- | --- | --- | --- |
| 0.1 | 0.27 | 0.41 | 0.60 |
| 0.2 | 0.50 | 0.81 | 1.31 |
| 0.3 | 0.67 | 1.17 | 1.99 |
| 0.4 | 0.84 | 1.53 | 2.68 |
| 0.7 | 1.22 | 2.52 | 4.73 |
| 1.2 | 1.65 | 3.92 | 8.10 |
| 1.9 | 2.10 | 5.73 | 12.67 |
| 3.1 | 2.86 | 8.76 | 19.88 |
| 5.0 | 3.95 | 13.72 | 30.43 |
| 7.5 | 5.50 | 20.64 | 44.34 |
| 10.0 | 6.80 | 27.14 | 57.27 |
| 12.5 | 8.09 | 33.61 | 71.84 |
| 15.0 | 9.25 | 41.01 | 86.60 |
| 17.5 | 10.47 | 48.07 | 99.17 |
| 20.0 | 11.99 | 53.14 | 109.61 |

The mean squared displacement of Ti, in Å²:

| Time (ps) | 1730 K | 1980 K | 2230 K |
| --- | --- | --- | --- |
| 0.1 | 0.32 | 0.39 | 0.47 |
| 0.2 | 0.64 | 0.83 | 1.03 |
| 0.3 | 0.89 | 1.21 | 1.56 |
| 0.4 | 1.12 | 1.57 | 2.08 |
| 0.7 | 1.70 | 2.62 | 3.70 |
| 1.2 | 2.41 | 4.19 | 6.41 |
| 1.9 | 3.24 | 6.22 | 10.11 |
| 3.1 | 4.67 | 9.55 | 16.21 |
| 5.0 | 6.63 | 14.91 | 25.84 |
| 7.5 | 9.19 | 22.04 | 38.75 |
| 10.0 | 11.34 | 29.58 | 52.36 |
| 12.5 | 13.43 | 36.62 | 66.32 |
| 15.0 | 15.04 | 44.82 | 80.77 |
| 17.5 | 16.91 | 51.74 | 95.55 |
| 20.0 | 19.45 | 56.67 | 112.41 |

The mean squared displacement of Se, in Å²:

| Time (ps) | 1730 K | 1980 K | 2230 K |
| --- | --- | --- | --- |
| 0.1 | 0.35 | 0.42 | 0.50 |
| 0.2 | 0.78 | 1.03 | 1.30 |
| 0.3 | 1.11 | 1.56 | 2.08 |
| 0.4 | 1.38 | 2.04 | 2.84 |
| 0.7 | 2.02 | 3.36 | 5.10 |
| 1.2 | 2.77 | 5.25 | 8.72 |
| 1.9 | 3.60 | 7.67 | 13.68 |
| 3.1 | 4.99 | 11.67 | 21.72 |
| 5.0 | 7.05 | 18.07 | 34.01 |
| 7.5 | 10.02 | 26.37 | 50.28 |
| 10.0 | 12.45 | 34.53 | 67.10 |
| 12.5 | 14.89 | 42.81 | 83.67 |
| 15.0 | 17.02 | 51.03 | 99.00 |
| 17.5 | 19.30 | 59.92 | 114.72 |
| 20.0 | 21.55 | 66.99 | 131.04 |

D is a sixth of the slope between a tenth and four tenths of the run, with an error from resampling the atoms. The table has it in 10⁻⁵ cm²/s, which is a tenth of an Å²/ps.

| Element | 1730 K | 1980 K | 2230 K |
| --- | --- | --- | --- |
| O | 0.54 ± 0.07 | 2.15 ± 0.28 | 5.33 ± 0.84 |
| Si | 0.87 ± 0.10 | 4.45 ± 0.47 | 8.96 ± 0.89 |
| Ti | 1.37 ± 0.15 | 4.76 ± 0.49 | 9.56 ± 0.93 |
| Se | 1.59 ± 0.10 | 5.49 ± 0.28 | 10.76 ± 0.61 |

## Viscosity

The viscosity is V/kT times the integral of a shear stress's correlation with itself. Five independent shear stresses were followed, each in two halves of the run, and the error is the standard error of those ten. The table has the integral in mPa s against its upper limit.

| Limit (ps) | 1730 K | 1980 K | 2230 K |
| --- | --- | --- | --- |
| 0.2 | 1.52 ± 0.11 | 1.04 ± 0.06 | 0.78 ± 0.05 |
| 0.4 | 2.16 ± 0.20 | 1.28 ± 0.08 | 0.78 ± 0.07 |
| 0.6 | 2.60 ± 0.25 | 1.41 ± 0.11 | 0.80 ± 0.10 |
| 0.8 | 3.00 ± 0.32 | 1.47 ± 0.14 | 0.81 ± 0.09 |
| 1.0 | 3.40 ± 0.40 | 1.60 ± 0.15 | 0.84 ± 0.07 |
| 1.2 | 3.68 ± 0.48 | 1.70 ± 0.17 | 0.92 ± 0.07 |
| 1.4 | 3.95 ± 0.54 | 1.78 ± 0.19 | 0.94 ± 0.07 |
| 1.6 | 4.32 ± 0.60 | 1.75 ± 0.24 | 0.88 ± 0.06 |
| 1.8 | 4.59 ± 0.65 | 1.72 ± 0.25 | 0.83 ± 0.07 |
| 2.0 | 4.88 ± 0.69 | 1.64 ± 0.25 | 0.85 ± 0.08 |
| 2.2 | 5.14 ± 0.75 | 1.57 ± 0.26 | 0.86 ± 0.07 |
| 2.4 | 5.30 ± 0.80 | 1.57 ± 0.29 | 0.83 ± 0.09 |
| 2.6 | 5.33 ± 0.87 | 1.61 ± 0.30 | 0.77 ± 0.10 |
| 2.8 | 5.39 ± 0.92 | 1.62 ± 0.32 | 0.76 ± 0.14 |
| 3.0 | 5.58 ± 1.00 | 1.57 ± 0.33 | 0.80 ± 0.14 |
| 3.2 | 5.68 ± 1.08 | 1.52 ± 0.34 | 0.76 ± 0.15 |
| 3.4 | 5.77 ± 1.14 | 1.48 ± 0.35 | 0.76 ± 0.16 |
| 3.6 | 5.78 ± 1.18 | 1.53 ± 0.36 | 0.77 ± 0.18 |
| 3.8 | 5.82 ± 1.23 | 1.53 ± 0.39 | 0.79 ± 0.21 |
| 4.0 | 5.89 ± 1.28 | 1.54 ± 0.38 | 0.82 ± 0.21 |

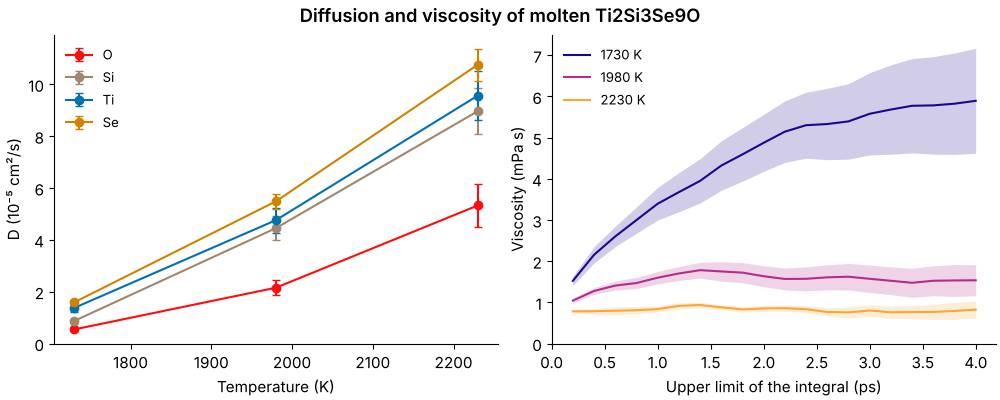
Each element's diffusion coefficient in molten Ti2Si3Se9O against temperature (left), and the Green–Kubo integral of its shear stress with its standard error (right). Its noise grows with the limit, so a viscosity is read from the first stretch that rises by under 15%, if there is one, and leaves out any later drift.

Noise grows with the limit, so the value taken is the mean over the first stretch, from 0.6, 1, 1.4 or 2 ps to twice that, in which the integral rises by under 15%. Half that stretch's change is added to its error in quadrature. Failing such a stretch the last is used, and gives only a lower limit if the rise is larger than the error. At 1730 K it is 5.51 ± 1.12 mPa s, from 2 to 4 ps. At 1980 K it is 1.70 ± 0.21 mPa s, from 1 to 2 ps. At 2230 K it is 0.84 ± 0.10 mPa s, from 0.6 to 1.2 ps.
